# The statistical mechanics of ZnFeNiI6

The nominal charges in ZnFeNiI6 are Zn +2, Fe +2, Ni +2 and I -1. This works out the orderings within each of its polymorphs, which polymorph is lowest at each temperature, and whether it would split into other compounds. These energies come from a learned interatomic potential, not from DFT, and are for static structures at zero pressure. Heights are in meV per atom above the lowest state that the search found. A structure is given by its space group, its conventional cell in Å and degrees, and one atom of each site, with its Wyckoff position and fractional coordinates. Wave vectors and meshes refer to the primitive cell that was calculated, which isn't always the one printed. An atom's neighbours are those within 1.2 times the distance of its nearest, with each distance scaled by the two atoms' covalent radii, and any within the sum of those radii.

## Exchanges

The energy in eV to exchange two atoms and relax, from the cheapest to the dearest exchange tried:
In S1, in a cell of 54 atoms: Fe with Ni, 0.00 to 0.05; Fe with Zn, 0.40 to 0.42; Ni with Zn, 0.71 to 0.74.
In S29, in a cell of 36 atoms: Fe with Ni, 0.00 to 0.02; Fe with Zn, 0.40 to 0.41; Ni with Zn, 0.72 to 0.73.
In S164, in a cell of 36 atoms: Fe with Ni, -0.01 to 0.00; Fe with Zn, 0.41; Ni with Zn, 0.72 to 0.73.
In S1459, in a cell of 54 atoms: Fe with Ni, 0.00 to 0.02; Fe with Zn, 0.00 to 0.02; Ni with Zn, -0.01 to 0.00.

## Framework F1

Framework F1 was taken from state S1. In its cell of 36 atoms, Fe, Ni and Zn share sites, which gives 34650 arrangements. With the shared sites taken as alike it has space group Cm, and 2 symmetry operations map the cell on itself. 1899 distinct ones were relaxed. A lattice cluster expansion proposed most of them, by importance sampling, but every energy is the potential's own.

At 300 K, kT = 0.02585 eV. For F1, the 10 largest terms g exp(−ΔE/kT), with ΔE in eV for the cell of 36 atoms above its lowest ordering, and g the number of arrangements that an ordering stands for:
1 × exp(−0.0000/0.02585) = 1
1 × exp(−0.0027/0.02585) = 0.9008
2 × exp(−0.0217/0.02585) = 0.8649
2 × exp(−0.0221/0.02585) = 0.8505
2 × exp(−0.0227/0.02585) = 0.8318
2 × exp(−0.0227/0.02585) = 0.8306
2 × exp(−0.0237/0.02585) = 0.7989
2 × exp(−0.0267/0.02585) = 0.7127
2 × exp(−0.0267/0.02585) = 0.7107
2 × exp(−0.0273/0.02585) = 0.696
The other 1889 orderings add 9.32.
Z = 17.52, so F = −kT ln Z = -0.0740 eV for the cell, or -2.06 meV/atom. The mean ΔE is 0.0315 eV, so S = ln Z + ⟨ΔE⟩/kT = 2.863 + 1.218 = 4.081 k for the cell, against ln 34650 = 10.453 k for a random arrangement.

At 900 K, kT = 0.07756 eV. For F1, the 10 largest terms g exp(−ΔE/kT), with ΔE in eV for the cell of 36 atoms above its lowest ordering, and g the number of arrangements that an ordering stands for:
2 × exp(−0.0217/0.07756) = 1.512
2 × exp(−0.0221/0.07756) = 1.504
2 × exp(−0.0227/0.07756) = 1.493
2 × exp(−0.0227/0.07756) = 1.492
2 × exp(−0.0237/0.07756) = 1.473
2 × exp(−0.0267/0.07756) = 1.418
2 × exp(−0.0267/0.07756) = 1.417
2 × exp(−0.0273/0.07756) = 1.407
2 × exp(−0.0277/0.07756) = 1.4
2 × exp(−0.0294/0.07756) = 1.369
The other 1889 orderings add 31.51.
Z = 46, so F = −kT ln Z = -0.2969 eV for the cell, or -8.25 meV/atom. The mean ΔE is 0.0691 eV, so S = ln Z + ⟨ΔE⟩/kT = 3.829 + 0.892 = 4.720 k for the cell, against ln 34650 = 10.453 k for a random arrangement.

The lowest ordering of F1:
P1; a 4.027, b 6.880, c 21.463, α 96.1, β 95.4, γ 90.0
Zn 0.571 0.558 0.142
Zn 0.520 0.025 0.042
Fe 0.720 0.273 0.441
Fe 0.220 0.772 0.441
Ni 0.377 0.875 0.753
Ni 0.877 0.376 0.752
I 0.181 0.412 0.364
I 0.258 0.131 0.517
I 0.103 0.720 0.206
I 0.842 0.017 0.682
I 0.341 0.519 0.682
I 0.913 0.730 0.824
I 0.758 0.631 0.517
I 0.988 0.145 0.978
I 0.513 0.644 0.027
I 0.578 0.188 0.157
I 0.412 0.234 0.823
I 0.682 0.914 0.365
Zn has 4 I at 2.60–2.61 Å; Fe has 6 I at 2.80–2.83 Å; Ni has 6 I at 2.74–2.77 Å.
Volume 32.70 Å³/atom. Energy +0.4 meV/atom.

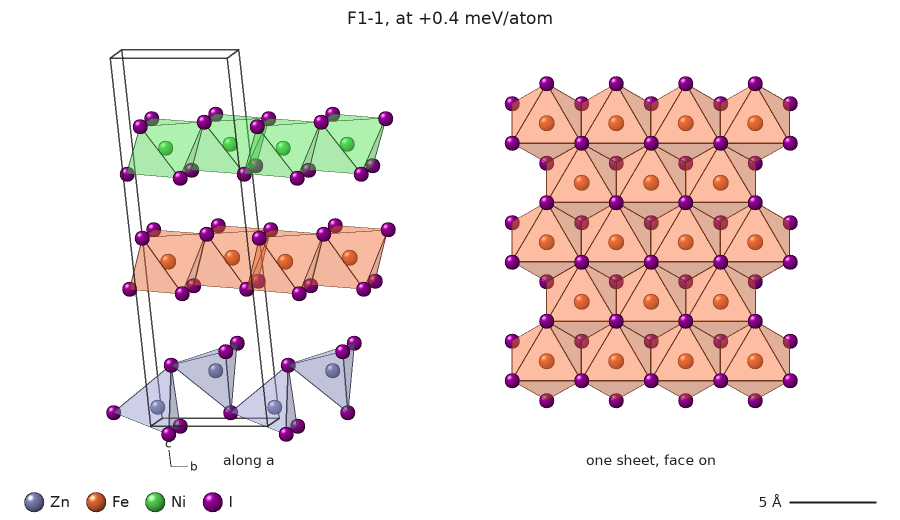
F1-1, at +0.4 meV/atom, seen along a (left) and as one sheet, face on (right), with its conventional cell outlined. Polyhedra are drawn round Zn, Fe and Ni.

The special quasirandom structure of F1, relaxed:
P1; a 8.009, b 8.024, c 21.095, α 87.1, β 81.6, γ 60.5
Zn 0.725 0.250 0.052
Zn 0.873 0.249 0.754
Zn 0.872 0.748 0.753
Zn 0.936 0.507 0.145
Fe 0.506 0.223 0.436
Fe 0.372 0.248 0.752
Fe 0.006 0.224 0.436
Fe 0.225 0.750 0.051
Ni 0.506 0.723 0.436
Ni 0.372 0.749 0.753
Ni 0.448 0.017 0.138
Ni 0.006 0.724 0.437
I 0.709 0.878 0.363
I 0.811 0.056 0.513
I 0.582 0.706 0.203
I 0.568 0.417 0.678
I 0.567 0.905 0.678
I 0.178 0.082 0.829
I 0.312 0.055 0.511
I 0.429 0.420 0.989
I 0.420 0.933 0.026
I 0.614 0.199 0.171
I 0.671 0.089 0.830
I 0.206 0.877 0.364
I 0.202 0.392 0.360
I 0.305 0.569 0.510
I 0.104 0.183 0.203
I 0.078 0.905 0.678
I 0.072 0.407 0.675
I 0.668 0.593 0.829
I 0.805 0.569 0.509
I 0.926 0.922 0.989
I 0.920 0.432 0.028
I 0.111 0.694 0.169
I 0.177 0.590 0.828
I 0.701 0.391 0.361
Zn has 4 or 6 I at 2.61–2.85 Å; Fe has 4 or 6 I at 2.61–2.83 Å; Ni has 4 or 6 I at 2.57–2.78 Å.
Volume 32.41 Å³/atom. Energy +33.4 meV/atom.

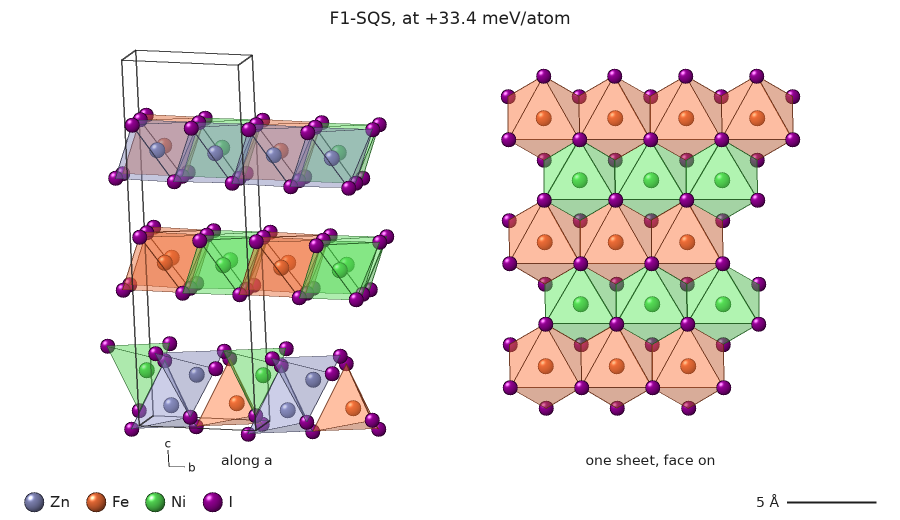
F1-SQS, at +33.4 meV/atom, seen along a (left) and as one sheet, face on (right), with its conventional cell outlined. Polyhedra are drawn round Zn, Fe and Ni.

## Framework F2

Framework F2 was taken from state S29. In its cell of 36 atoms, Fe, Ni and Zn share sites, which gives 34650 arrangements. With the shared sites taken as alike it has space group Cm, and 2 symmetry operations map the cell on itself. 892 distinct ones were relaxed. A lattice cluster expansion proposed most of them, by importance sampling, but every energy is the potential's own.

At 300 K, kT = 0.02585 eV. For F2, the 10 largest terms g exp(−ΔE/kT), with ΔE in eV for the cell of 36 atoms above its lowest ordering, and g the number of arrangements that an ordering stands for:
2 × exp(−0.0115/0.02585) = 1.281
2 × exp(−0.0117/0.02585) = 1.274
2 × exp(−0.0134/0.02585) = 1.193
2 × exp(−0.0138/0.02585) = 1.175
1 × exp(−0.0000/0.02585) = 1
1 × exp(−0.0004/0.02585) = 0.9862
2 × exp(−0.0246/0.02585) = 0.7726
2 × exp(−0.0249/0.02585) = 0.7641
1 × exp(−0.0070/0.02585) = 0.7633
2 × exp(−0.0263/0.02585) = 0.7227
The other 882 orderings add 10.34.
Z = 20.27, so F = −kT ln Z = -0.0778 eV for the cell, or -2.16 meV/atom. The mean ΔE is 0.0265 eV, so S = ln Z + ⟨ΔE⟩/kT = 3.009 + 1.026 = 4.035 k for the cell, against ln 34650 = 10.453 k for a random arrangement.

At 900 K, kT = 0.07756 eV. For F2, the 10 largest terms g exp(−ΔE/kT), with ΔE in eV for the cell of 36 atoms above its lowest ordering, and g the number of arrangements that an ordering stands for:
2 × exp(−0.0115/0.07756) = 1.724
2 × exp(−0.0117/0.07756) = 1.721
2 × exp(−0.0134/0.07756) = 1.684
2 × exp(−0.0138/0.07756) = 1.675
2 × exp(−0.0246/0.07756) = 1.457
2 × exp(−0.0249/0.07756) = 1.451
2 × exp(−0.0263/0.07756) = 1.425
2 × exp(−0.0265/0.07756) = 1.421
2 × exp(−0.0320/0.07756) = 1.324
2 × exp(−0.0324/0.07756) = 1.316
The other 882 orderings add 32.51.
Z = 47.71, so F = −kT ln Z = -0.2998 eV for the cell, or -8.33 meV/atom. The mean ΔE is 0.0659 eV, so S = ln Z + ⟨ΔE⟩/kT = 3.865 + 0.850 = 4.715 k for the cell, against ln 34650 = 10.453 k for a random arrangement.

The lowest ordering of F2:
Cm; a 42.764, b 4.027, c 6.879, α 90.0, β 95.5, γ 90.0
Zn 2a 0.303 0.500 0.209
Zn 2a 0.354 0.500 0.738
Fe 2a 0.154 0.500 0.807
Fe 2a 0.154 0.000 0.307
Ni 2a 0.998 0.000 0.880
Ni 2a 0.998 0.500 0.379
I 2a 0.192 0.500 0.165
I 2a 0.116 0.000 0.950
I 2a 0.271 0.000 0.051
I 2a 0.034 0.000 0.233
I 2a 0.033 0.500 0.735
I 2a 0.463 0.500 0.524
I 2a 0.116 0.500 0.451
I 2a 0.385 0.000 0.617
I 2a 0.361 0.500 0.119
I 2a 0.296 0.500 0.581
I 2a 0.462 0.000 0.027
I 2a 0.192 0.000 0.662
Zn has 4 I at 2.60–2.61 Å; Fe has 6 I at 2.81–2.83 Å; Ni has 6 I at 2.74–2.77 Å.
Volume 32.75 Å³/atom. Energy +0.8 meV/atom.

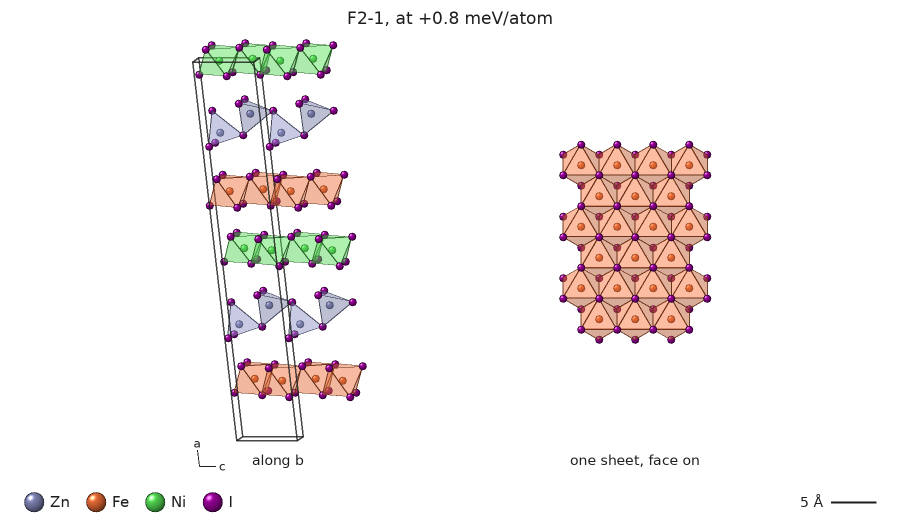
F2-1, at +0.8 meV/atom, seen along b (left) and as one sheet, face on (right), with its conventional cell outlined. Polyhedra are drawn round Zn, Fe and Ni.

The special quasirandom structure of F2, relaxed:
P1; a 8.026, b 8.027, c 20.918, α 82.5, β 88.1, γ 60.4
Zn 0.060 0.559 0.998
Zn 0.927 0.267 0.317
Zn 0.927 0.767 0.317
Zn 0.300 0.493 0.615
Fe 0.560 0.558 0.997
Fe 0.053 0.201 0.703
Fe 0.059 0.059 0.997
Fe 0.800 0.991 0.614
Ni 0.560 0.059 0.998
Ni 0.427 0.767 0.317
Ni 0.427 0.267 0.317
Ni 0.545 0.693 0.699
I 0.274 0.567 0.391
I 0.580 0.467 0.243
I 0.120 0.842 0.552
I 0.894 0.867 0.074
I 0.900 0.360 0.075
I 0.226 0.252 0.922
I 0.093 0.458 0.241
I 0.869 0.505 0.763
I 0.370 0.503 0.735
I 0.114 0.321 0.586
I 0.217 0.755 0.919
I 0.762 0.576 0.393
I 0.760 0.074 0.392
I 0.094 0.959 0.241
I 0.619 0.344 0.553
I 0.405 0.355 0.073
I 0.404 0.865 0.073
I 0.716 0.763 0.923
I 0.579 0.966 0.243
I 0.389 0.986 0.762
I 0.873 0.003 0.734
I 0.613 0.819 0.587
I 0.714 0.251 0.921
I 0.276 0.069 0.392
Zn has 4 or 6 I at 2.60–2.84 Å; Fe has 4 or 6 I at 2.61–2.83 Å; Ni has 4 or 6 I at 2.57–2.78 Å.
Volume 32.24 Å³/atom. Energy +42.4 meV/atom.

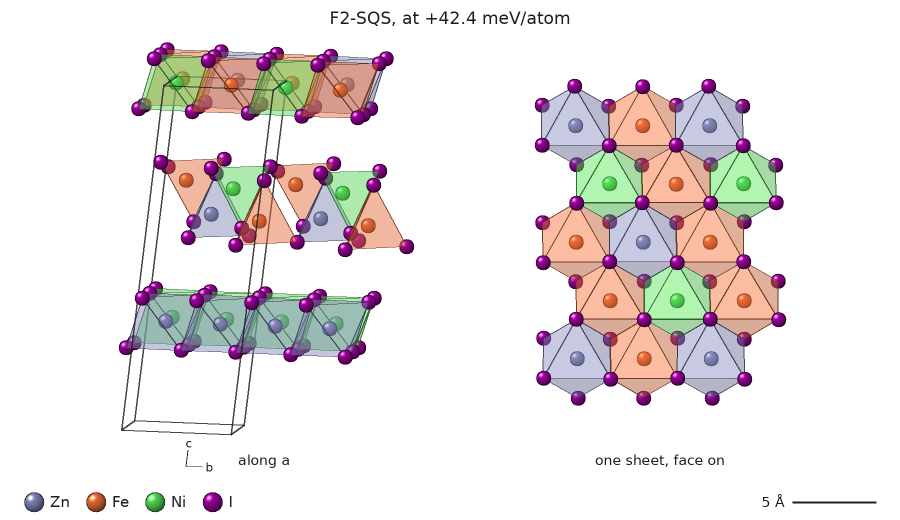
F2-SQS, at +42.4 meV/atom, seen along a (left) and as one sheet, face on (right), with its conventional cell outlined. Polyhedra are drawn round Zn, Fe and Ni.

## Framework F3

Framework F3 was taken from state S164. In its cell of 36 atoms, Fe, Ni and Zn share sites, which gives 34650 arrangements. With the shared sites taken as alike it has space group Pm, and 4 symmetry operations map the cell on itself. 823 distinct ones were relaxed. A lattice cluster expansion proposed most of them, by importance sampling, but every energy is the potential's own.

At 300 K, kT = 0.02585 eV. For F3, the 10 largest terms g exp(−ΔE/kT), with ΔE in eV for the cell of 36 atoms above its lowest ordering, and g the number of arrangements that an ordering stands for:
4 × exp(−0.0299/0.02585) = 1.259
4 × exp(−0.0312/0.02585) = 1.196
4 × exp(−0.0346/0.02585) = 1.051
1 × exp(−0.0000/0.02585) = 1
4 × exp(−0.0361/0.02585) = 0.9896
1 × exp(−0.0019/0.02585) = 0.9301
4 × exp(−0.0391/0.02585) = 0.8804
4 × exp(−0.0412/0.02585) = 0.8121
4 × exp(−0.0416/0.02585) = 0.7997
4 × exp(−0.0425/0.02585) = 0.7724
The other 813 orderings add 7.781.
Z = 17.47, so F = −kT ln Z = -0.0740 eV for the cell, or -2.05 meV/atom. The mean ΔE is 0.0335 eV, so S = ln Z + ⟨ΔE⟩/kT = 2.861 + 1.294 = 4.155 k for the cell, against ln 34650 = 10.453 k for a random arrangement.

At 900 K, kT = 0.07756 eV. For F3, the 10 largest terms g exp(−ΔE/kT), with ΔE in eV for the cell of 36 atoms above its lowest ordering, and g the number of arrangements that an ordering stands for:
4 × exp(−0.0299/0.07756) = 2.721
4 × exp(−0.0312/0.07756) = 2.675
4 × exp(−0.0346/0.07756) = 2.562
4 × exp(−0.0361/0.07756) = 2.511
4 × exp(−0.0391/0.07756) = 2.415
4 × exp(−0.0412/0.07756) = 2.351
4 × exp(−0.0416/0.07756) = 2.339
4 × exp(−0.0425/0.07756) = 2.312
4 × exp(−0.0429/0.07756) = 2.301
4 × exp(−0.0439/0.07756) = 2.272
The other 813 orderings add 22.5.
Z = 46.96, so F = −kT ln Z = -0.2985 eV for the cell, or -8.29 meV/atom. The mean ΔE is 0.0696 eV, so S = ln Z + ⟨ΔE⟩/kT = 3.849 + 0.898 = 4.747 k for the cell, against ln 34650 = 10.453 k for a random arrangement.

The lowest ordering of F3:
P1; a 4.024, b 6.876, c 21.393, α 93.0, β 90.0, γ 90.0
Zn 0.001 0.530 0.441
Zn 0.000 0.046 0.541
Fe 0.501 0.233 0.840
Fe 0.000 0.733 0.840
Ni 0.502 0.619 0.151
Ni 0.002 0.120 0.150
I 0.002 0.464 0.221
I 0.502 0.275 0.080
I 0.501 0.658 0.377
I 0.000 0.412 0.916
I 0.500 0.556 0.764
I 0.001 0.054 0.765
I 0.002 0.775 0.080
I 0.500 0.195 0.605
I 0.000 0.672 0.556
I 0.000 0.151 0.426
I 0.500 0.912 0.916
I 0.502 0.966 0.221
Zn has 4 I at 2.59–2.61 Å; Fe has 6 I at 2.80–2.83 Å; Ni has 6 I at 2.73–2.76 Å.
Volume 32.84 Å³/atom. Energy +1.0 meV/atom.

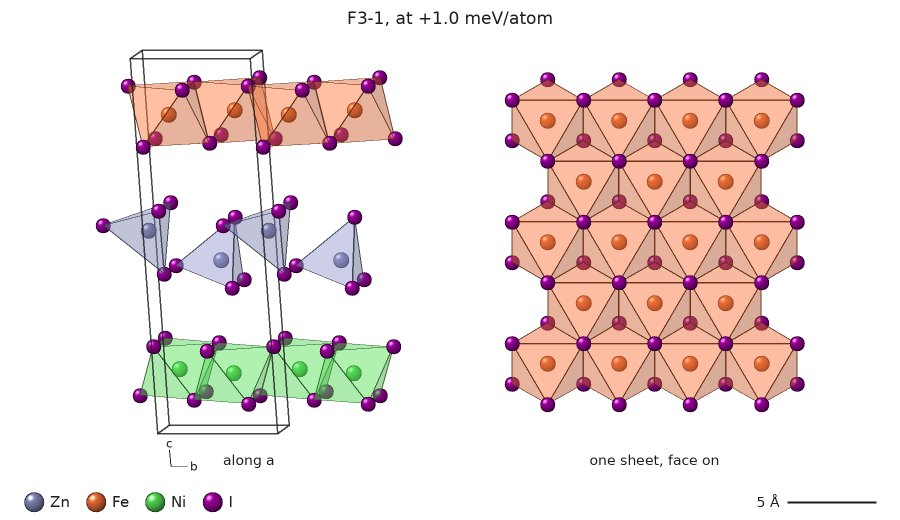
F3-1, at +1.0 meV/atom, seen along a (left) and as one sheet, face on (right), with its conventional cell outlined. Polyhedra are drawn round Zn, Fe and Ni.

The special quasirandom structure of F3, relaxed:
P1; a 8.015, b 8.025, c 20.812, α 86.7, β 86.6, γ 60.6
Zn 0.562 0.564 0.848
Zn 0.363 0.864 0.167
Zn 0.362 0.365 0.166
Zn 0.764 0.765 0.547
Fe 0.264 0.265 0.547
Fe 0.517 0.517 0.459
Fe 0.563 0.064 0.847
Fe 0.063 0.064 0.847
Ni 0.062 0.564 0.847
Ni 0.862 0.365 0.166
Ni 0.863 0.865 0.166
Ni 0.008 0.007 0.465
I 0.743 0.734 0.772
I 0.891 0.393 0.923
I 0.084 0.586 0.609
I 0.710 0.702 0.092
I 0.015 0.529 0.241
I 0.529 0.518 0.242
I 0.892 0.883 0.923
I 0.854 0.331 0.402
I 0.337 0.335 0.428
I 0.578 0.579 0.576
I 0.196 0.711 0.090
I 0.235 0.736 0.771
I 0.233 0.245 0.772
I 0.387 0.892 0.925
I 0.584 0.083 0.610
I 0.196 0.211 0.091
I 0.531 0.019 0.242
I 0.014 0.027 0.239
I 0.382 0.394 0.922
I 0.330 0.852 0.401
I 0.834 0.835 0.428
I 0.078 0.078 0.577
I 0.710 0.202 0.091
I 0.739 0.237 0.769
Zn has 4 or 6 I at 2.60–2.86 Å; Fe has 4 or 6 I at 2.61–2.83 Å; Ni has 4 or 6 I at 2.57–2.78 Å.
Volume 32.30 Å³/atom. Energy +43.0 meV/atom.

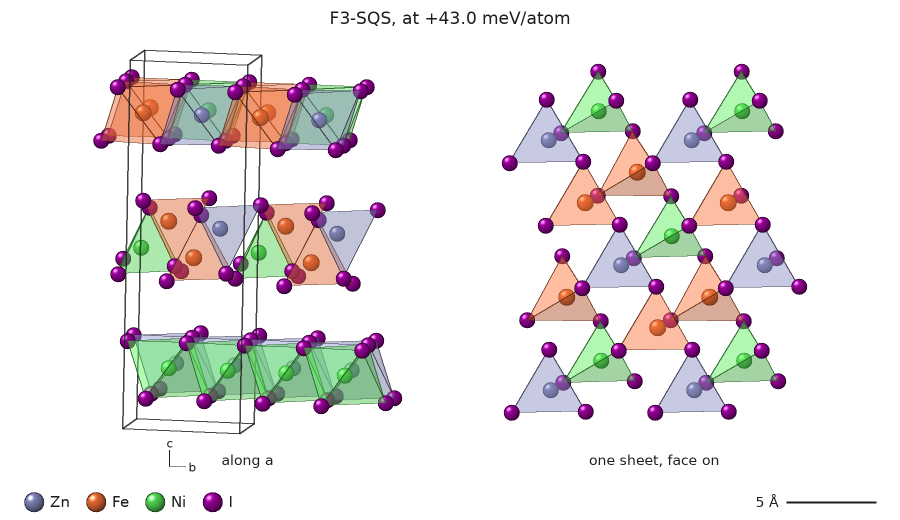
F3-SQS, at +43.0 meV/atom, seen along a (left) and as one sheet, face on (right), with its conventional cell outlined. Polyhedra are drawn round Zn, Fe and Ni.

## Framework F4

Framework F4 was taken from state S1459. In its cell of 54 atoms, Fe, Ni and Zn share sites, which gives 17153136 arrangements. With the shared sites taken as alike it has space group R-3m, and 36 symmetry operations map the cell on itself. 2160 distinct ones were relaxed. A lattice cluster expansion proposed most of them, by importance sampling, but every energy is the potential's own.

At 300 K, kT = 0.02585 eV. For F4, the 10 largest terms g exp(−ΔE/kT), with ΔE in eV for the cell of 54 atoms above its lowest ordering, and g the number of arrangements that an ordering stands for:
1.348e+04 × exp(−0.0241/0.02585) = 5300
9110 × exp(−0.0146/0.02585) = 5183
1.117e+04 × exp(−0.0212/0.02585) = 4915
1.454e+04 × exp(−0.0289/0.02585) = 4746
1.196e+04 × exp(−0.0240/0.02585) = 4731
1.467e+04 × exp(−0.0302/0.02585) = 4554
8926 × exp(−0.0180/0.02585) = 4452
1.571e+04 × exp(−0.0328/0.02585) = 4422
1.409e+04 × exp(−0.0300/0.02585) = 4421
1.895e+04 × exp(−0.0376/0.02585) = 4419
The other 2150 orderings add 1.943e+06.
Z = 1.99e+06, so F = −kT ln Z = -0.3749 eV for the cell, or -6.94 meV/atom. The mean ΔE is 0.0532 eV, so S = ln Z + ⟨ΔE⟩/kT = 14.504 + 2.059 = 16.562 k for the cell, against ln 17153136 = 16.658 k for a random arrangement.

At 900 K, kT = 0.07756 eV. For F4, the 10 largest terms g exp(−ΔE/kT), with ΔE in eV for the cell of 54 atoms above its lowest ordering, and g the number of arrangements that an ordering stands for:
2.677e+04 × exp(−0.0634/0.07756) = 1.182e+04
1.895e+04 × exp(−0.0376/0.07756) = 1.166e+04
1.981e+04 × exp(−0.0421/0.07756) = 1.152e+04
2.537e+04 × exp(−0.0614/0.07756) = 1.15e+04
2.296e+04 × exp(−0.0541/0.07756) = 1.144e+04
2.095e+04 × exp(−0.0471/0.07756) = 1.141e+04
2.305e+04 × exp(−0.0546/0.07756) = 1.14e+04
1.887e+04 × exp(−0.0398/0.07756) = 1.13e+04
2.31e+04 × exp(−0.0555/0.07756) = 1.129e+04
2.12e+04 × exp(−0.0489/0.07756) = 1.128e+04
The other 2150 orderings add 8.105e+06.
Z = 8.22e+06, so F = −kT ln Z = -1.2349 eV for the cell, or -22.87 meV/atom. The mean ΔE is 0.0568 eV, so S = ln Z + ⟨ΔE⟩/kT = 15.922 + 0.732 = 16.654 k for the cell, against ln 17153136 = 16.658 k for a random arrangement.

The lowest ordering of F4:
P1; a 7.971, b 10.542, c 20.421, α 79.4, β 84.3, γ 79.1
Zn 0.550 0.166 0.434
Zn 0.551 0.833 0.764
Zn 0.385 0.499 0.765
Zn 0.385 0.832 0.434
Zn 0.718 0.166 0.765
Zn 0.718 0.500 0.434
Fe 0.885 0.166 0.099
Fe 0.551 0.499 0.099
Fe 0.218 0.833 0.099
Fe 0.385 0.166 0.098
Fe 0.051 0.499 0.099
Fe 0.718 0.832 0.099
Ni 0.886 0.500 0.765
Ni 0.886 0.833 0.434
Ni 0.217 0.165 0.765
Ni 0.216 0.499 0.433
Ni 0.050 0.166 0.433
Ni 0.051 0.833 0.765
I 0.254 0.253 0.511
I 0.600 0.580 0.844
I 0.255 0.920 0.842
I 0.593 0.250 0.180
I 0.932 0.255 0.842
I 0.600 0.913 0.513
I 0.259 0.583 0.180
I 0.927 0.917 0.180
I 0.932 0.589 0.511
I 0.847 0.079 0.356
I 0.170 0.410 0.688
I 0.171 0.744 0.356
I 0.510 0.748 0.018
I 0.176 0.082 0.018
I 0.843 0.415 0.018
I 0.503 0.419 0.354
I 0.503 0.086 0.686
I 0.848 0.745 0.688
I 0.766 0.248 0.513
I 0.089 0.588 0.842
I 0.767 0.915 0.844
I 0.094 0.250 0.180
I 0.422 0.246 0.844
I 0.088 0.922 0.511
I 0.760 0.583 0.180
I 0.427 0.917 0.180
I 0.421 0.579 0.513
I 0.335 0.084 0.354
I 0.682 0.419 0.686
I 0.681 0.753 0.355
I 0.010 0.748 0.018
I 0.677 0.081 0.017
I 0.343 0.415 0.018
I 0.013 0.411 0.356
I 0.014 0.077 0.688
I 0.335 0.750 0.685
Zn has 6 I at 2.80–2.84 Å; Fe has 6 I at 2.81–2.82 Å; Ni has 6 I at 2.74–2.76 Å.
Volume 30.61 Å³/atom. Energy +20.1 meV/atom.

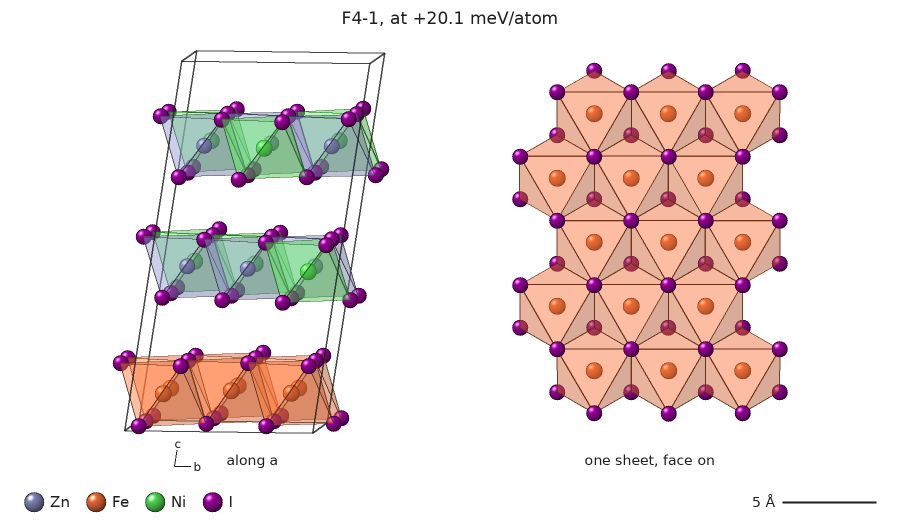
F4-1, at +20.1 meV/atom, seen along a (left) and as one sheet, face on (right), with its conventional cell outlined. Polyhedra are drawn round Zn, Fe and Ni.

The special quasirandom structure of F4, relaxed:
P1; a 7.969, b 10.553, c 20.415, α 79.3, β 84.4, γ 79.1
Zn 0.551 0.166 0.433
Zn 0.885 0.164 0.100
Zn 0.219 0.165 0.765
Zn 0.050 0.165 0.433
Zn 0.385 0.164 0.100
Zn 0.717 0.833 0.099
Fe 0.884 0.501 0.765
Fe 0.550 0.499 0.100
Fe 0.216 0.501 0.433
Fe 0.384 0.501 0.765
Fe 0.051 0.500 0.100
Fe 0.718 0.166 0.766
Ni 0.883 0.832 0.433
Ni 0.217 0.832 0.100
Ni 0.551 0.834 0.765
Ni 0.385 0.833 0.433
Ni 0.051 0.834 0.765
Ni 0.716 0.502 0.433
I 0.258 0.251 0.514
I 0.592 0.590 0.844
I 0.262 0.913 0.842
I 0.593 0.249 0.180
I 0.927 0.251 0.846
I 0.595 0.914 0.510
I 0.259 0.589 0.179
I 0.933 0.914 0.179
I 0.920 0.588 0.510
I 0.843 0.075 0.354
I 0.176 0.416 0.684
I 0.173 0.753 0.356
I 0.502 0.750 0.021
I 0.177 0.075 0.020
I 0.843 0.415 0.019
I 0.512 0.418 0.354
I 0.511 0.076 0.686
I 0.841 0.753 0.688
I 0.758 0.258 0.512
I 0.092 0.590 0.845
I 0.762 0.913 0.843
I 0.094 0.250 0.181
I 0.426 0.251 0.846
I 0.094 0.912 0.510
I 0.760 0.582 0.181
I 0.422 0.913 0.179
I 0.431 0.589 0.510
I 0.343 0.077 0.354
I 0.676 0.416 0.684
I 0.674 0.747 0.357
I 0.013 0.750 0.021
I 0.676 0.082 0.018
I 0.342 0.414 0.019
I 0.002 0.418 0.354
I 0.009 0.076 0.686
I 0.341 0.753 0.688
Zn has 6 I at 2.81–2.83 Å; Fe has 6 I at 2.81–2.83 Å; Ni has 6 I at 2.74–2.76 Å.
Volume 30.62 Å³/atom. Energy +21.0 meV/atom.

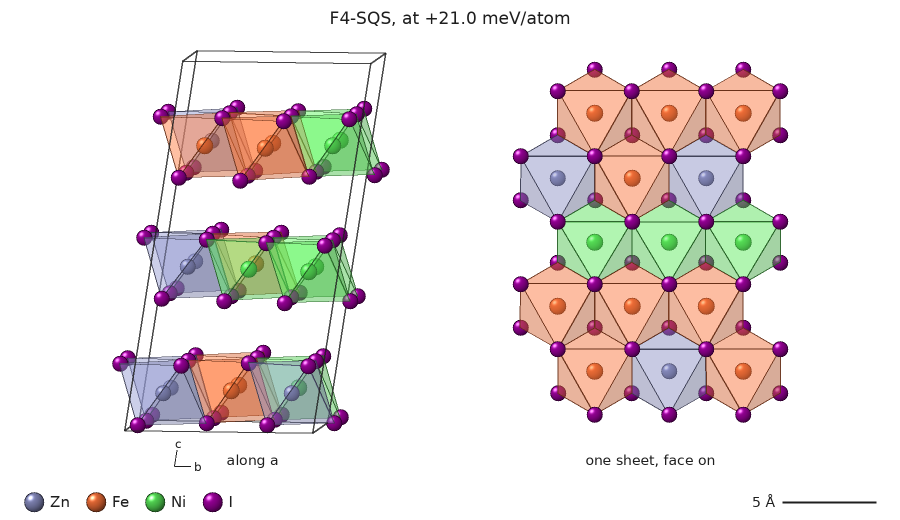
F4-SQS, at +21.0 meV/atom, seen along a (left) and as one sheet, face on (right), with its conventional cell outlined. Polyhedra are drawn round Zn, Fe and Ni.

## Competing phases

155 phases of these elements were relaxed in the same potential. They are known or predicted structures, some with an element swapped. The lowest mixture of them with the composition ZnFeNiI6, by shares of the atoms, with formation energies in eV per atom:
0.3333 of FeI2 (P-3m1), -0.4165
0.3333 of NiI2 (P-3m1), -0.3456
0.3333 of ZnI2 (I41/acd), -0.7447
The mixture's formation energy is -0.5023 and that of the lowest state of ZnFeNiI6 is -0.4897 eV per atom, so the crystal lies 12.6 meV/atom above the mixture at 0 K, without zero-point energy. At 0 K in this potential, ZnFeNiI6 is unstable against decomposition into FeI2, NiI2 and ZnI2. A competing phase that the list lacks would raise that height.

Other phases, with the space group that each started in, its formation energy in eV per atom and its height in meV per atom above that mixture's plane, which isn't unique, as the mixture has fewer phases than elements:
FeNi3 (Pm-3m) -0.099, 0
NiI2 (R-3m) -0.345, +1
ZnI2 (P42/nmc) -0.743, +1
FeI2 (R-3m) -0.415, +1
ZnI2 (I-42d) -0.744, +1
FeNi5 (Cmmm) -0.067, +15
FeNi3 (I4/mmm) -0.083, +16
FeNi3 (Pmmn) -0.083, +17
Fe3Ni8 (C2/m) -0.083, +21
Fe3Ni13 (P-6m2) -0.064, +22
Fe3Ni7 (C2/m) -0.087, +23
FeNi8 (I4/mmm) -0.046, +24
FeNi4 (I4/m) -0.063, +26
FeNi2 (I41/amd) -0.085, +32
FeNi7 (Fm-3m) -0.040, +32
ZnFe4Ni15 (P4/mmm) -0.110, +38
FeI2 (Ibam) -0.373, +44
Fe3Ni5 (Cmmm) -0.080, +46
Ni (Fm-3m) 0.000, +46
ZnFe3Ni12 (P4/mmm) -0.113, +48
Fe2Ni5 (C2/c) -0.055, +52
Fe2Ni7 (P-31m) -0.042, +52
Fe3Ni4 (Immm) -0.075, +62
ZnFe2Ni9 (P4/mmm) -0.117, +64
Ni (P63/mmc) 0.021, +67
Fe2Ni3 (C2/m) -0.061, +70
FeNi (P4/mmm) -0.080, +73
Fe5Ni7 (C2/m) -0.058, +76
Fe4Ni5 (I4/mmm) -0.064, +77
ZnFeNi6 (P4/mmm) -0.123, +99
ZnFe3Ni6 (P21/m) -0.106, +123
Fe4Ni3 (P-1) -0.044, +124
ZnNi8 (I4/mmm) -0.055, +124
ZnNi7 (Fm-3m) -0.068, +128
Ni (Im-3m) 0.082, +128
Fe5Ni4 (I4/mmm) -0.036, +128
Fe3Ni2 (P4/mmm) -0.045, +129
FeNi (R-3m) -0.014, +139
Zn2FeNi9 (P4/mmm) -0.123, +140
FeI3 (R-3) -0.295, +141
FeI3 (P312) -0.294, +142
ZnFe4Ni5 (Pmmm) -0.100, +151
ZnNi5 (Cmmm) -0.091, +155
Fe7Ni5 (Cmmm) -0.014, +156
Fe5Ni3 (Cmmm) -0.022, +157
FeI3 (P21/c) -0.278, +158
Zn3FeNi12 (P4/mmm) -0.125, +159
FeI3 (P1) -0.266, +170
Zn4FeNi15 (P4/mmm) -0.125, +171
ZnNi4 (I4/m) -0.109, +177
Fe2Ni (Cmcm) -0.010, +178
Zn3Ni13 (Amm2) -0.093, +178
Fe9Ni7 (Pm-3m) 0.023, +189
Fe5Ni2 (I4/mmm) -0.009, +189
NiI3 (C2/m) -0.193, +190
Fe7Ni3 (C2/m) -0.004, +191
ZnFe2Ni3 (P4/mmm) -0.125, +191
Fe3Ni (Cmmm) -0.011, +195
Fe3Ni (P4/mmm) -0.005, +201
Fe4Ni (Fmmm) -0.008, +208
Fe13Ni3 (P4/mmm) -0.009, +210
ZnNi3 (I4/mmm) -0.134, +211
Fe3Ni (Fm-3m) 0.006, +212
Fe5Ni (Cmmm) -0.009, +214
Fe7Ni2 (P-3m1) 0.005, +216
ZnNi3 (Pm-3m) -0.129, +216
ZnNi3 (P63/mmc) -0.128, +217
Fe2Ni (P-3m1) 0.030, +218
Fe7Ni (Im-3m) -0.011, +221
Fe8Ni (I4/mmm) -0.011, +224
Fe15Ni (Pm-3m) -0.009, +237
Zn3Ni7 (C2/m) -0.161, +244
ZnFeNi2 (P4/mmm) -0.152, +246
Fe (Im-3m) 0.000, +259
Fe (I4/mmm) 0.000, +259
Fe (Fmmm) 0.000, +259
ZnNi2 (Pnma) -0.182, +264
ZnFeNi2 (Fm-3m) -0.134, +264
ZnI4 (C2/m) -0.373, +272
Zn2FeNi3 (P4/mmm) -0.192, +289
Zn3Ni5 (Cmmm) -0.204, +291
Zn3FeNi4 (P4/mmm) -0.215, +307
Zn3Ni4 (R-3) -0.242, +317
Zn4FeNi5 (P4/mmm) -0.229, +317
ZnNi (P4/mmm) -0.289, +355
ZnNi (Pm-3m) -0.285, +360
ZnFe8 (I4/mmm) 0.017, +385
Zn4Ni5 (I4/mmm) -0.192, +386
ZnFe7 (I4/mmm) 0.016, +398
Fe (Fm-3m) 0.152, +411
ZnFe5 (Cmmm) 0.018, +441
Zn6Ni5 (Immm) -0.234, +465
Zn3Fe13 (Amm2) 0.022, +465
I2 (Cmce) 0.000, +495
ZnFe3 (Cmmm) 0.013, +518
ZnFe3 (Pm-3m) 0.021, +526
Zn4Ni3 (P63/m) -0.202, +528
Zn3Ni2 (P4/mmm) -0.231, +533
ZnFe3 (I4/mmm) 0.041, +546
Zn5Ni3 (I4/mmm) -0.230, +564
Zn12Ni7 (Pbam) -0.224, +578
ZnFe2 (P-3m1) 0.016, +603
I2 (Immm) 0.119, +614
Zn2Ni (Cmm2) -0.208, +636
I2 (I4/mmm) 0.141, +637
Zn3Fe5 (Cmmm) 0.012, +640
Zn2Ni (P4/mmm) -0.173, +672
Zn2Fe3 (P-1) 0.029, +681
Zn2Ni (P6222) -0.158, +686
Zn7Ni3 (C2/m) -0.195, +689
Zn9Ni4 (I-43m) -0.176, +699
Zn4Fe5 (I4/mmm) 0.010, +706
Zn5Ni2 (P4/mbm) -0.180, +721
ZnFe (P4/mmm) -0.006, +745
Zn53Ni16 (Cmce) -0.210, +756
Zn3Ni (I4/mmm) -0.188, +756
Zn10Ni3 (Cm) -0.208, +759
Zn3Ni (P63/mmc) -0.185, +759
Zn3Ni (Pm-3m) -0.175, +769
Zn5Fe4 (I4/mmm) 0.003, +809
Zn4Fe3 (P63/m) 0.013, +834
Zn3Fe2 (I4/mmm) -0.006, +843
Zn4Ni (I4/m) -0.150, +853
Zn5Fe3 (Cmmm) -0.006, +868
Zn11Ni2 (I-43m) -0.167, +892
Zn2Fe (Cmcm) -0.011, +904
Zn9Fe4 (I-43m) -0.035, +906
Zn5Ni (P-62m) -0.124, +920
Zn6Ni (Cmcm) -0.119, +953
Zn22Ni3 (C2/m) -0.134, +966
Zn5Fe2 (P4/mbm) 0.007, +969
Zn3Fe (Pm-3m) -0.025, +972
Zn10Fe3 (Fmm2) -0.029, +987
Zn3Fe (I4/mmm) -0.001, +996
Zn13Ni2 (P-1) -0.082, +1002
Zn3Fe (P63/mmc) 0.022, +1019
Zn13Fe3 (Amm2) 0.002, +1060
Zn11Fe2 (I-43m) -0.020, +1072
Zn5Fe (Cmmm) 0.000, +1079
Zn13Ni (C2/m) -0.070, +1088
Zn22Fe3 (C2/m) -0.024, +1101
Zn6Fe (Fm-3m) 0.006, +1109
Zn15Ni (P-6m2) -0.050, +1118
Zn7Fe (Fm-3m) 0.006, +1127
Zn13Fe (C2/m) -0.028, +1145
Zn15Fe (P-6m2) 0.006, +1188
Zn13Fe (C2/m) 0.065, +1238
Zn (P63/mmc) 0.000, +1243
Zn (R-3m) 0.007, +1250
Zn (Fm-3m) 0.026, +1269

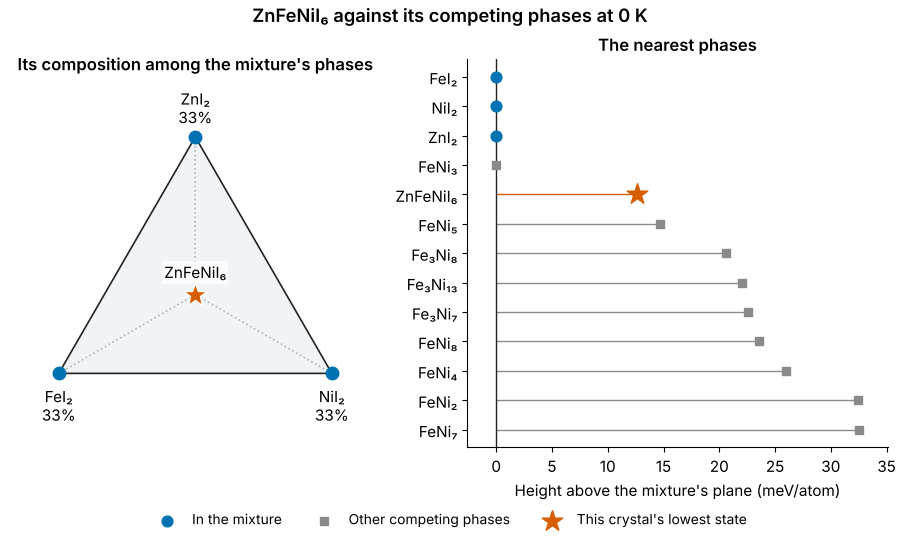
At 0 K the lowest state of ZnFeNiI6 lies 12.6 meV/atom above the lowest mixture of the competing phases that were tried, which by shares of the atoms is 33% FeI2, 33% NiI2 and 33% ZnI2. On the right, the lowest form of each nearby phase is set against a plane through the mixture's energies. With fewer phases than elements that plane isn't unique, so the other phases' heights depend on its choice.

## The polymorphs against temperature

A polymorph is one ordered structure, or one framework with all its orderings, and states of nearly the same structure count as one. Its free energy is its static energy, with the free energy of its own orderings if it has any, plus harmonic vibrations, which for a framework are interpolated between those of up to three orderings. The symmetry copies of a framework's lowest ordering don't count as entropy in it. Polymorphs don't mix: at each temperature the crystal takes the one of lowest free energy. The harmonic estimate flatters floppy frameworks, above all when hot, and knows nothing of melting. Orderings are worked out for only a few frameworks at most, so any other polymorph has no entropy of mixing, and its free energy is an upper bound.

The polymorphs in order of free energy at 300 K, with the space group (at a tolerance of its own, so it can differ from the other tables') and the volume in Å³/atom of the lowest state, and the energy in meV per atom above the products: static, and then the free energy at 100, 300, 600 and 900 K:
F1, Cm, 32.70: +13.0; +12.7, +11.2, +8.7, +22.9 (orderings of one framework)
F2, Cm, 32.75: +13.4; +13.0, +11.4, +9.0, +23.2 (orderings of one framework)
F3, Pm, 32.84: +13.6; +13.3, +11.5, +8.8, +22.7 (orderings of one framework)
S188, P1, 31.76: +15.9; +15.4, +14.7, +13.9, +30.1
S190, P1, 33.25: +16.0; +15.5, +14.8, +14.0, +30.3
S194, P1, 31.82: +16.2; +15.7, +14.9, +14.0, +30.2
S195, Cm, 31.79: +16.2; +15.7, +14.9, +14.1, +30.2
S196, Cm, 31.80: +16.2; +15.7, +14.9, +14.0, +30.2
S197, Cm, 31.76: +16.2; +15.7, +15.0, +14.2, +30.4
S200, Pm, 31.80: +16.3; +15.8, +15.1, +14.2, +30.3
S204, Pm, 31.87: +16.6; +16.1, +15.2, +14.2, +30.2
S209, Cm, 31.86: +16.7; +16.2, +15.3, +14.3, +30.3
S191, Cm, 31.81: +16.0; +15.7, +15.4, +15.1, +31.9
S185, P1, 32.83: +15.7; +15.7, +15.9, +16.4, +33.9
S235, Pm, 33.61: +18.1; +17.4, +16.5, +15.2, +31.0
F4, P1, 30.61: +32.7; +30.6, +25.6, +18.1, +27.6 (orderings of one framework)
S340, P1, 31.18: +28.7; +28.2, +27.4, +26.5, +42.6 (vibrations borrowed from the most alike state)
S410, Pm, 34.45: +31.0; +30.8, +30.5, +30.5, +47.4 (vibrations borrowed from the most alike state)
S519, P312, 30.52: +32.0; +31.6, +31.8, +32.2, +49.5

Would ZnFeNiI6 split into other compounds? At each temperature in K, its lowest polymorph, that polymorph's free energy in meV per atom above the products', so that it splits where this is positive, and the reaction:
0 (static): S1, +12.6; ZnFeNiI6 → FeI2 + NiI2 + ZnI2
100: F1, +12.7; ZnFeNiI6 → NiI2 + FeI2 + ZnI2
200: F1, +12.0; ZnFeNiI6 → NiI2 + FeI2 + ZnI2
300: F1, +11.2; ZnFeNiI6 → NiI2 + ZnI2 + FeI2
450: F1, +9.9; ZnFeNiI6 → NiI2 + ZnI2 + FeI2
600: F1, +8.7; ZnFeNiI6 → NiI2 + ZnI2 + FeI2
750: F3, +7.3; ZnFeNiI6 → NiI2 + ZnI2 + FeI2
900: F3, +22.7; ZnFeNiI6 → NiI2 + FeI2 + ZnI2 (gas)

In this potential, at 100, 200, 300, 450, 600 and 750 K ZnFeNiI6 is unstable, and would split into FeI2, NiI2 and ZnI2; at 900 K it is unstable, and would split into FeI2, NiI2 and ZnI2 gas. The products are the lowest mixture of the competing phases at each temperature, as ordered harmonic solids or ideal gases at 1 bar. There are no liquids, so a temperature at which a gas appears is rough. They form no solid solutions, which flatters a hot crystal. Nothing here says how fast it would split. Among the products at 0 K, NiI2 came from a known structure with an element swapped.

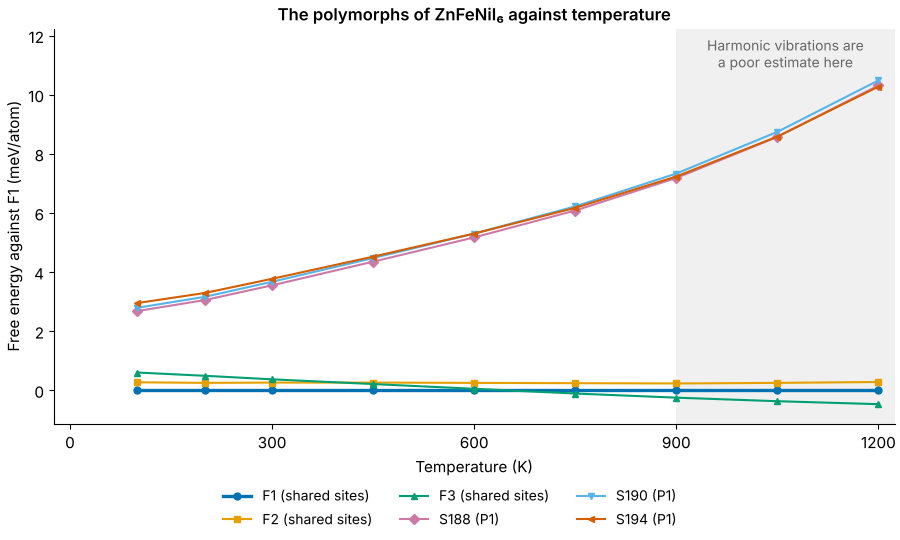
The free energies of the 6 polymorphs that come nearest to the lowest at some temperature up to 900 K, each with harmonic vibrations and any orderings of its own. The lowest is F1 from 100 to 600 K and F3 from 750 to 900 K. The next is F2 at 300 K, 0.3 meV/atom higher, and F1 at 900 K, 0.2 meV/atom higher.

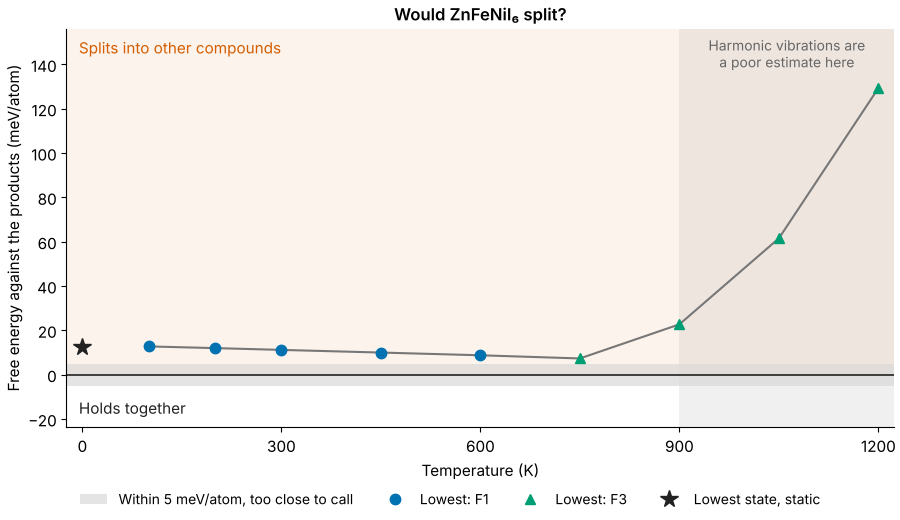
The free energy of the lowest polymorph against the lowest products at each temperature, in the learned potential with harmonic vibrations on both sides. It lies at +11.2 meV/atom at 300 K and +22.7 at 900 K. The products are FeI2, NiI2 and ZnI2 at 300 K, and FeI2, NiI2 and ZnI2 gas at 900 K. By 1200 K they are FeNi5, Fe2I4 gas, I2 gas and ZnI2 gas. They form no solid solutions, and nothing is allowed to melt.
